# Vibrations at the zone centre, in DFT: KAsPo3, polymorph S1

The nominal charges in KAsPo3 are K +1, As +5 and Po -2.

## The relaxed cell

Frequencies are curvatures of the energy at its minimum, and a low one moves a lot with a small error in the structure. So the cell and the atoms were relaxed again with the settings that give the forces: r²SCAN+rVV10 in our DFT code, with projector-augmented waves up to 500 eV and a mesh of 6×6×4 k-points through Γ. All the runs here are without spin polarisation or spin–orbit coupling, so what follows holds for the unpolarised crystal only. Our DFT code's steps follow, between which the energy can also shift slightly as the basis follows the cell. The aim was forces under 0.004 eV/Å and stresses under 0.01 GPa.

| Step | Energy above the lowest (meV/atom) | Largest force component (eV/Å) | Pressure (GPa) |
| --- | --- | --- | --- |
| 1 | 0.155 | 0.0260 | -0.035 |
| 2 | 0.000 | 0.0065 | 0.012 |
| 3 | 0.046 | 0.0012 | 0.004 |
| 4 | 0.149 | 0.0012 | -0.002 |

The volume went from 37.183 to 37.166 Å³ per atom. The total energy at rest is -11422.4656 eV per atom, which compares only with runs of the same build and settings. The space group is P-1 and the point group -1. The primitive cell that it returned, averaged over that symmetry, has these vectors, as rows in Å. They fix the Cartesian axes x, y and z of every tensor below:

```
 6.4575  -0.0004  -0.0011
 1.6329   6.4432   0.0001
 1.9304   2.7210   8.9324
```

| Atom | Fractional coordinates in the primitive cell |
| --- | --- |
| K1 | 0.30921 0.92428 0.25772 |
| K2 | 0.69079 0.07572 0.74228 |
| As1 | 0.81741 0.51303 0.97521 |
| As2 | 0.18259 0.48697 0.02479 |
| Po1 | 0.80993 0.09058 0.12111 |
| Po2 | 0.19007 0.90942 0.87889 |
| Po3 | 0.57509 0.36409 0.36639 |
| Po4 | 0.93402 0.55814 0.67013 |
| Po5 | 0.06598 0.44186 0.32987 |
| Po6 | 0.42491 0.63591 0.63361 |

On the 6×6×4 k-mesh, r²SCAN+rVV10 gives this structure no gap. The levels are filled as a metal's, with a Gaussian smearing of 0.1 eV, and the frequencies can depend on both that width and the mesh. The response to an electric field wasn't calculated, as that is done here only for gaps above 0.3 eV.

## Displaced cells and force constants

Each atom that symmetry doesn't relate to an earlier one was moved by 0.015 Å, in as many directions as its site's symmetry needs, and in both senses unless symmetry turns one into the other. That takes 30 cells, where there would be 60 without symmetry. Our DFT code returned these energies in eV (at zero smearing) and forces along x, y and z in eV/Å, with the shifts in Å:

```
at rest; energy -114224.655649
K1 0.00121 0.00088 0.00119
K2 -0.00121 -0.00088 -0.00119
As1 -0.00004 0.00043 0.00079
As2 0.00004 -0.00043 -0.00079
Po1 -0.00037 -0.00117 0.00084
Po2 0.00037 0.00117 -0.00084
Po3 0.00012 0.00040 0.00032
Po4 -0.00049 -0.00053 -0.00101
Po5 0.00049 0.00053 0.00101
Po6 -0.00012 -0.00040 -0.00032

K1 moved by 0.01500 0.00000 0.00000; energy -114224.655441
K1 -0.02880 0.00278 -0.00355
K2 -0.00093 -0.00103 -0.00164
As1 -0.00019 0.00020 -0.00014
As2 -0.00043 -0.00097 0.00093
Po1 0.02672 -0.00134 0.00049
Po2 0.00093 0.00129 0.00046
Po3 0.00034 -0.00250 0.00168
Po4 -0.00056 0.00009 -0.00115
Po5 0.00266 0.00218 -0.00050
Po6 0.00026 -0.00070 0.00343

K1 moved by -0.01500 0.00000 0.00000; energy -114224.655406
K1 0.03139 -0.00115 0.00642
K2 -0.00148 -0.00073 -0.00073
As1 0.00014 0.00065 0.00174
As2 0.00052 0.00010 -0.00251
Po1 -0.02760 -0.00071 0.00063
Po2 -0.00018 0.00106 -0.00215
Po3 -0.00012 0.00331 -0.00102
Po4 -0.00043 -0.00115 -0.00087
Po5 -0.00172 -0.00127 0.00254
Po6 -0.00052 -0.00009 -0.00406

K1 moved by 0.00369 0.01454 0.00000; energy -114224.655467
K1 -0.00427 -0.02499 0.00776
K2 -0.00128 -0.00094 -0.00113
As1 0.00026 0.00059 0.00041
As2 -0.00069 0.00303 -0.00287
Po1 0.00588 -0.00200 -0.00100
Po2 0.00106 0.00012 0.00069
Po3 -0.00208 0.00980 -0.00238
Po4 -0.00022 -0.00057 -0.00095
Po5 0.00229 0.01527 0.00150
Po6 -0.00094 -0.00029 -0.00204

K1 moved by -0.00369 -0.01454 0.00000; energy -114224.655434
K1 0.00671 0.02685 -0.00556
K2 -0.00113 -0.00083 -0.00125
As1 -0.00032 0.00025 0.00119
As2 0.00076 -0.00380 0.00119
Po1 -0.00648 -0.00035 0.00266
Po2 -0.00034 0.00220 -0.00237
Po3 0.00247 -0.00931 0.00315
Po4 -0.00078 -0.00051 -0.00108
Po5 -0.00159 -0.01402 0.00071
Po6 0.00070 -0.00049 0.00137

K1 moved by 0.00304 0.00428 0.01405; energy -114224.655544
K1 -0.00893 0.00114 -0.01486
K2 -0.00161 -0.00075 0.00020
As1 -0.00002 0.00093 0.00187
As2 0.00023 -0.00177 -0.00093
Po1 0.00628 -0.00376 0.00039
Po2 0.00144 0.00228 0.00378
Po3 0.00041 -0.00077 -0.00021
Po4 -0.00067 -0.00106 -0.00138
Po5 0.00046 0.00617 0.00077
Po6 0.00242 -0.00242 0.01038

K1 moved by -0.00304 -0.00428 -0.01405; energy -114224.655500
K1 0.01149 0.00065 0.01704
K2 -0.00079 -0.00101 -0.00258
As1 -0.00005 -0.00007 -0.00027
As2 -0.00015 0.00089 -0.00062
Po1 -0.00717 0.00147 0.00133
Po2 -0.00082 0.00000 -0.00566
Po3 -0.00019 0.00163 0.00083
Po4 -0.00033 -0.00001 -0.00067
Po5 0.00053 -0.00501 0.00124
Po6 -0.00251 0.00145 -0.01062

As1 moved by 0.01500 0.00000 0.00000; energy -114224.654695
K1 0.00104 0.00122 0.00115
K2 -0.00166 -0.00152 -0.00068
As1 -0.13018 0.00379 -0.00528
As2 0.11490 -0.01562 0.01438
Po1 0.00933 0.01386 -0.00390
Po2 -0.00185 0.00228 -0.00223
Po3 -0.00026 -0.00066 0.00039
Po4 0.00893 -0.00323 -0.01196
Po5 -0.00043 0.00057 0.00818
Po6 0.00019 -0.00070 -0.00005

As1 moved by -0.01500 0.00000 0.00000; energy -114224.654701
K1 0.00137 0.00054 0.00125
K2 -0.00071 -0.00027 -0.00167
As1 0.12347 -0.00289 0.00552
As2 -0.10839 0.01454 -0.01471
Po1 -0.00988 -0.01606 0.00548
Po2 0.00261 0.00012 0.00058
Po3 0.00052 0.00148 0.00025
Po4 -0.00999 0.00211 0.00989
Po5 0.00143 0.00059 -0.00584
Po6 -0.00042 -0.00017 -0.00074

As1 moved by 0.00369 0.01454 0.00000; energy -114224.654821
K1 0.00096 0.00118 0.00169
K2 -0.00185 0.00256 -0.00347
As1 -0.02750 -0.10290 0.02076
As2 0.01272 0.00467 0.00009
Po1 0.00798 0.07576 -0.03081
Po2 0.00569 0.00810 -0.00378
Po3 -0.00015 -0.00174 0.00014
Po4 -0.00023 0.01004 0.01103
Po5 0.00218 0.00144 0.00417
Po6 0.00020 0.00090 0.00019

As1 moved by -0.00369 -0.01454 0.00000; energy -114224.654845
K1 0.00147 0.00057 0.00071
K2 -0.00059 -0.00423 0.00098
As1 0.02832 0.10749 -0.02143
As2 -0.01286 -0.00581 -0.00163
Po1 -0.00939 -0.08160 0.03476
Po2 -0.00495 -0.00591 0.00212
Po3 0.00037 0.00267 0.00062
Po4 -0.00074 -0.01108 -0.01306
Po5 -0.00117 -0.00032 -0.00215
Po6 -0.00046 -0.00177 -0.00092

As1 moved by 0.00304 0.00428 0.01405; energy -114224.654997
K1 0.00022 0.00087 0.00263
K2 0.00016 -0.00235 -0.00153
As1 -0.03040 -0.00800 -0.08573
As2 0.03218 -0.00360 0.01302
Po1 0.00001 -0.00755 0.00997
Po2 -0.00239 0.00226 -0.00344
Po3 -0.00173 0.00400 0.00557
Po4 -0.00723 0.01324 0.04866
Po5 0.00871 0.00233 0.01214
Po6 0.00046 -0.00120 -0.00129

As1 moved by -0.00304 -0.00428 -0.01405; energy -114224.654924
K1 0.00218 0.00090 -0.00025
K2 -0.00256 0.00056 -0.00079
As1 0.02912 0.00978 0.09118
As2 -0.03162 0.00248 -0.01483
Po1 -0.00068 0.00510 -0.00850
Po2 0.00310 0.00011 0.00186
Po3 0.00188 -0.00315 -0.00494
Po4 0.00681 -0.01503 -0.05426
Po5 -0.00746 -0.00114 -0.01008
Po6 -0.00078 0.00039 0.00062

Po1 moved by 0.01500 0.00000 0.00000; energy -114224.655239
K1 0.02845 0.00024 0.00290
K2 -0.00066 -0.00030 -0.00030
As1 0.00948 0.00687 -0.00286
As2 -0.00222 0.00562 -0.00510
Po1 -0.05386 -0.01401 0.01745
Po2 0.01424 -0.00144 -0.01177
Po3 0.00375 -0.00256 -0.00243
Po4 0.00016 0.00009 -0.00306
Po5 0.00170 0.00509 0.00369
Po6 -0.00104 0.00040 0.00147

Po1 moved by -0.01500 0.00000 0.00000; energy -114224.655257
K1 -0.02587 0.00126 -0.00002
K2 -0.00176 -0.00147 -0.00212
As1 -0.00973 -0.00617 0.00452
As2 0.00225 -0.00649 0.00349
Po1 0.05296 0.01215 -0.01608
Po2 -0.01330 0.00364 0.00982
Po3 -0.00355 0.00343 0.00309
Po4 -0.00116 -0.00115 0.00108
Po5 -0.00065 -0.00395 -0.00163
Po6 0.00081 -0.00125 -0.00214

Po1 moved by 0.00369 0.01454 0.00000; energy -114224.654870
K1 0.00751 0.00002 -0.00088
K2 -0.00096 -0.00182 0.00053
As1 0.01719 0.07885 -0.03385
As2 0.00057 0.00783 -0.00310
Po1 -0.02659 -0.10358 0.02696
Po2 0.00141 0.00797 0.00493
Po3 -0.00059 0.01127 0.00929
Po4 -0.00110 -0.00374 -0.00570
Po5 0.00275 0.00487 0.00384
Po6 -0.00018 -0.00165 -0.00202

Po1 moved by -0.00369 -0.01454 0.00000; energy -114224.654873
K1 -0.00523 0.00176 0.00325
K2 -0.00145 0.00003 -0.00289
As1 -0.01655 -0.07438 0.03304
As2 -0.00041 -0.00862 0.00135
Po1 0.02503 0.09716 -0.02312
Po2 -0.00045 -0.00566 -0.00668
Po3 0.00069 -0.01005 -0.00826
Po4 0.00011 0.00263 0.00361
Po5 -0.00167 -0.00373 -0.00171
Po6 -0.00006 0.00086 0.00142

Po1 moved by 0.00304 0.00428 0.01405; energy -114224.655337
K1 0.00663 -0.00121 0.00085
K2 0.00011 0.00006 0.00341
As1 0.00178 -0.00683 0.01007
As2 -0.00141 0.00025 -0.00357
Po1 0.00052 -0.01221 -0.04162
Po2 -0.00748 0.01087 0.01610
Po3 -0.00102 0.00846 0.01130
Po4 -0.00151 -0.00412 0.00328
Po5 0.00305 0.00487 0.00207
Po6 -0.00068 -0.00015 -0.00187

Po1 moved by -0.00304 -0.00428 -0.01405; energy -114224.655318
K1 -0.00405 0.00293 0.00152
K2 -0.00262 -0.00189 -0.00602
As1 -0.00186 0.00748 -0.00827
As2 0.00151 -0.00113 0.00205
Po1 -0.00179 0.00989 0.04332
Po2 0.00862 -0.00883 -0.01810
Po3 0.00111 -0.00717 -0.01031
Po4 0.00055 0.00310 -0.00541
Po5 -0.00196 -0.00374 0.00000
Po6 0.00049 -0.00065 0.00126

Po3 moved by 0.01500 0.00000 0.00000; energy -114224.655275
K1 0.00145 -0.00153 0.00219
K2 -0.00083 -0.00183 0.00165
As1 -0.00044 0.00029 -0.00099
As2 0.00034 -0.00014 -0.00035
Po1 0.00331 -0.00278 -0.00062
Po2 -0.00057 0.00132 -0.00133
Po3 -0.04378 0.00784 0.00171
Po4 -0.00067 -0.00072 -0.00044
Po5 0.03741 -0.00151 0.00095
Po6 0.00378 -0.00094 -0.00277

Po3 moved by -0.01500 0.00000 0.00000; energy -114224.655367
K1 0.00099 0.00328 0.00018
K2 -0.00161 0.00006 -0.00400
As1 0.00034 0.00062 0.00259
As2 -0.00027 -0.00067 -0.00138
Po1 -0.00398 0.00039 0.00227
Po2 0.00128 0.00097 -0.00038
Po3 0.04392 -0.00724 -0.00076
Po4 -0.00032 -0.00034 -0.00154
Po5 -0.03635 0.00274 0.00084
Po6 -0.00398 0.00019 0.00216

Po3 moved by 0.00369 0.01454 0.00000; energy -114224.655341
K1 -0.00165 0.01072 -0.00240
K2 -0.00141 -0.00093 -0.00249
As1 -0.00117 -0.00154 0.00490
As2 -0.00012 0.00105 -0.00187
Po1 -0.00236 0.00968 0.00555
Po2 0.00096 -0.00022 -0.00041
Po3 -0.00338 -0.03425 -0.00344
Po4 0.00018 -0.00073 -0.00214
Po5 0.00867 0.00692 -0.00067
Po6 0.00028 0.00930 0.00297

Po3 moved by -0.00369 -0.01454 0.00000; energy -114224.655436
K1 0.00387 -0.00863 0.00464
K2 -0.00101 -0.00082 0.00009
As1 0.00109 0.00243 -0.00326
As2 0.00023 -0.00188 0.00027
Po1 0.00166 -0.01233 -0.00421
Po2 -0.00019 0.00259 -0.00123
Po3 0.00353 0.03499 0.00420
Po4 -0.00116 -0.00036 0.00012
Po5 -0.00749 -0.00612 0.00271
Po6 -0.00054 -0.00988 -0.00332

Po3 moved by 0.00304 0.00428 0.01405; energy -114224.655284
K1 0.00168 0.00040 0.00041
K2 0.00237 -0.00363 0.00952
As1 -0.00036 -0.00043 0.00703
As2 0.00035 0.00051 -0.00224
Po1 -0.00302 0.01074 0.01045
Po2 0.00213 -0.00130 -0.00203
Po3 -0.00559 -0.01261 -0.04207
Po4 -0.00122 0.00047 0.00139
Po5 0.00545 -0.00028 0.00950
Po6 -0.00180 0.00613 0.00803

Po3 moved by -0.00304 -0.00428 -0.01405; energy -114224.655342
K1 0.00072 0.00132 0.00198
K2 -0.00464 0.00173 -0.01149
As1 0.00028 0.00127 -0.00555
As2 -0.00028 -0.00133 0.00059
Po1 0.00238 -0.01360 -0.00921
Po2 -0.00134 0.00367 0.00043
Po3 0.00554 0.01378 0.04255
Po4 0.00029 -0.00154 -0.00352
Po5 -0.00451 0.00133 -0.00743
Po6 0.00156 -0.00662 -0.00839

Po4 moved by 0.01500 0.00000 0.00000; energy -114224.655238
K1 0.00113 0.00119 0.00092
K2 0.00096 0.00049 -0.00211
As1 0.00945 -0.00177 -0.00811
As2 -0.00090 0.00148 0.00748
Po1 0.00030 -0.00194 -0.00015
Po2 0.00153 0.00325 0.00102
Po3 -0.00006 0.00110 -0.00070
Po4 -0.05121 -0.00285 0.00380
Po5 0.00205 0.00031 0.00067
Po6 0.03675 -0.00126 -0.00281

Po4 moved by -0.01500 0.00000 0.00000; energy -114224.655303
K1 0.00127 0.00058 0.00143
K2 -0.00342 -0.00240 -0.00022
As1 -0.00947 0.00250 0.00967
As2 0.00096 -0.00243 -0.00898
Po1 -0.00101 -0.00035 0.00184
Po2 -0.00082 -0.00073 -0.00261
Po3 0.00028 -0.00036 0.00128
Po4 0.05025 0.00162 -0.00564
Po5 -0.00105 0.00083 0.00137
Po6 -0.03700 0.00074 0.00187

Po4 moved by 0.00369 0.01454 0.00000; energy -114224.655293
K1 0.00179 0.00078 0.00050
K2 0.00085 0.01379 -0.00024
As1 -0.00027 0.01106 0.01032
As2 -0.00023 0.00087 0.00275
Po1 0.00040 -0.00470 -0.00226
Po2 0.00506 0.00487 0.00220
Po3 -0.00011 0.00043 0.00119
Po4 -0.01507 -0.03947 -0.01463
Po5 0.00066 0.00616 0.00357
Po6 0.00694 0.00622 -0.00340

Po4 moved by -0.00369 -0.01454 0.00000; energy -114224.655382
K1 0.00062 0.00099 0.00185
K2 -0.00358 -0.01536 -0.00194
As1 0.00025 -0.01033 -0.00884
As2 0.00024 -0.00187 -0.00435
Po1 -0.00112 0.00237 0.00392
Po2 -0.00428 -0.00248 -0.00377
Po3 0.00034 0.00035 -0.00058
Po4 0.01419 0.03873 0.01259
Po5 0.00039 -0.00501 -0.00172
Po6 -0.00704 -0.00738 0.00282

Po4 moved by 0.00304 0.00428 0.01405; energy -114224.654970
K1 0.00124 0.00098 0.00060
K2 -0.00169 0.00438 -0.00121
As1 -0.00920 0.01788 0.05360
As2 0.00630 0.00167 0.01054
Po1 -0.00199 -0.00633 0.00584
Po2 0.00444 0.00458 0.00019
Po3 0.00054 -0.00073 0.00318
Po4 -0.00682 -0.02688 -0.08352
Po5 0.00043 0.00466 0.00338
Po6 0.00675 -0.00022 0.00740

Po4 moved by -0.00304 -0.00428 -0.01405; energy -114224.655060
K1 0.00117 0.00077 0.00178
K2 -0.00073 -0.00605 -0.00116
As1 0.00896 -0.01634 -0.04840
As2 -0.00645 -0.00243 -0.01223
Po1 0.00126 0.00398 -0.00406
Po2 -0.00361 -0.00221 -0.00178
Po3 -0.00031 0.00151 -0.00250
Po4 0.00616 0.02529 0.07789
Po5 0.00060 -0.00384 -0.00148
Po6 -0.00704 -0.00067 -0.00807
```

The force constants are Φ(iα, jβ) = −ΔF(jβ)/Δu(iα), with the forces at rest taken off. In the first cell the force on K1 changes by -0.03001 eV/Å along its shift, so its spring that way is 0.03001/0.015 = 2.000 eV/Å² from this one sense. The two senses are averaged, and symmetry supplies the other atoms.

An exact Φ is symmetric, and each row sums to zero over the atoms, since moving the whole crystal costs nothing. The raw one is asymmetric by 0.00035 eV/Å² in root mean square and 0.0021 at most, and its sums miss zero by up to 0.00074. Both faults were taken out. That repair, weighted by the masses and applied to a mode's eigenvector, measures the mode's noise, which is taken as no less than the root-mean-square asymmetry divided by the mode's mean mass, weighted by the squared displacements. For the lowest mode its size is 3.29e-06 eV/Å²/amu, which is worth 521.47 × √3.29e-06 = 0.9 cm⁻¹. A mode whose frequency is under its own noise can't be told from zero.

Each site's own block of Φ gives the springs that hold it when all other atoms stand still, and the frequencies at which it would rattle alone:

| Site | Atoms | Principal springs (eV/Å²) | Lone frequencies (cm⁻¹) |
| --- | --- | --- | --- |
| K1 | 2 | 0.86 1.81 2.38 | 77 112 129 |
| As1 | 2 | 5.41 8.11 8.91 | 140 172 180 |
| Po1 | 2 | 2.47 3.83 7.64 | 57 71 100 |
| Po3 | 2 | 2.12 2.87 3.38 | 53 61 66 |
| Po4 | 2 | 2.27 3.41 5.85 | 54 67 87 |

## The modes

Where an element has no stable isotope, one isotope's mass is used: Po-209. Dividing Φ by the square roots of the two masses gives the dynamical matrix, whose eigenvalues are the squared frequencies. Three are the crystal's rigid translations, which leaves 27 optical modes. The matrix was first split by the point group's representations, so that each mode has a label however close two frequencies lie. By symmetry the optical modes are 15Ag, allowed in Raman spectra alone; 12Au, allowed in infrared spectra alone.

For the highest mode the eigenvalue is 0.2191 eV/Å²/amu, and 521.47 × √0.2191 = 244.1 cm⁻¹. The number of atoms that take part is the inverse of the sum of the squares of their shares of the kinetic energy.

| Mode | cm⁻¹ | THz | Symmetry | Allowed in | Atoms taking part | Kinetic energy and motion |
| --- | --- | --- | --- | --- | --- | --- |
| 1 | 25.0 | 0.75 | Ag | Raman | 5.8 | Po 94% |
| 2 | 25.6 | 0.77 | Au | infrared | 6.1 | Po 90% |
| 3 | 33.2 | 0.99 | Ag | Raman | 6.3 | Po 85% |
| 4 | 37.9 | 1.14 | Au | infrared | 6.9 | Po 78%, As 19% |
| 5 | 40.4 | 1.21 | Ag | Raman | 5.3 | Po 87% |
| 6 | 47.2 | 1.42 | Au | infrared | 6.1 | Po 88% |
| 7 | 54.1 | 1.62 | Ag | Raman | 5.3 | Po 91% |
| 8 | 55.0 | 1.65 | Au | infrared | 7.0 | Po 70%, K 23% |
| 9 | 58.9 | 1.76 | Au | infrared | 3.9 | As 70%, Po 26% |
| 10 | 61.6 | 1.85 | Au | infrared | 4.9 | Po 94% |
| 11 | 62.5 | 1.87 | Ag | Raman | 6.6 | Po 85% |
| 12 | 67.7 | 2.03 | Ag | Raman | 5.0 | Po 97% |
| 13 | 74.2 | 2.22 | Ag | Raman | 7.2 | Po 82% |
| 14 | 81.0 | 2.43 | Au | infrared | 5.0 | K 57%, Po 42% |
| 15 | 84.1 | 2.52 | Ag | Raman | 6.3 | Po 92% |
| 16 | 85.6 | 2.57 | Au | infrared | 5.4 | Po 84% |
| 17 | 88.6 | 2.66 | Ag | Raman | 6.3 | Po 85% |
| 18 | 92.2 | 2.76 | Ag | Raman | 4.7 | K 62%, Po 37% |
| 19 | 120.3 | 3.61 | Au | infrared | 2.7 | K 86% |
| 20 | 121.1 | 3.63 | Ag | Raman | 2.9 | K 82%, Po 18% |
| 21 | 134.8 | 4.04 | Au | infrared | 2.6 | K 87% |
| 22 | 135.3 | 4.06 | Ag | Raman | 2.7 | K 86% |
| 23 | 153.4 | 4.60 | Au | infrared | 3.4 | As 72%, Po 27% |
| 24 | 158.7 | 4.76 | Ag | Raman | 2.9 | As 82%, Po 17% |
| 25 | 191.6 | 5.74 | Au | infrared | 3.2 | As 76%, Po 23% |
| 26 | 195.9 | 5.87 | Ag | Raman | 2.8 | As 83%, Po 16% |
| 27 | 244.1 | 7.32 | Ag | Raman | 2.0 | As 100%; stretches As–As |

The eigenvectors of the lowest and highest modes follow, weighted by mass and of unit length, with one partner of any degenerate set:

| Atom | 25 cm⁻¹ (Ag) | 26 cm⁻¹ (Au) | 33 cm⁻¹ (Ag) | 196 cm⁻¹ (Ag) | 244 cm⁻¹ (Ag) |
| --- | --- | --- | --- | --- | --- |
| K1 | 0.088 -0.068 -0.120 | -0.206 -0.069 -0.009 | -0.076 -0.212 -0.134 | 0.015 -0.036 0.018 | 0.004 -0.010 0.005 |
| K2 | -0.088 0.068 0.120 | -0.206 -0.069 -0.009 | 0.076 0.212 0.134 | -0.015 0.036 -0.018 | -0.004 0.010 -0.005 |
| As1 | -0.017 -0.010 0.070 | 0.066 0.023 -0.012 | 0.014 0.073 -0.044 | -0.169 -0.487 0.388 | 0.682 -0.132 0.125 |
| As2 | 0.017 0.010 -0.070 | 0.066 0.023 -0.012 | -0.014 -0.073 0.044 | 0.169 0.487 -0.388 | -0.682 0.132 -0.125 |
| Po1 | 0.187 -0.033 0.164 | -0.459 0.163 -0.009 | -0.189 0.103 -0.144 | 0.021 0.252 -0.116 | -0.021 0.011 -0.012 |
| Po2 | -0.187 0.033 -0.164 | -0.459 0.163 -0.009 | 0.189 -0.103 0.144 | -0.021 -0.252 0.116 | 0.021 -0.011 0.012 |
| Po3 | 0.439 -0.005 0.119 | 0.272 0.111 -0.017 | -0.037 -0.260 0.226 | 0.006 -0.022 -0.018 | 0.001 -0.001 -0.002 |
| Po4 | -0.431 0.109 0.018 | 0.237 -0.257 0.037 | 0.036 0.456 -0.169 | 0.030 0.000 -0.054 | -0.015 0.005 0.024 |
| Po5 | 0.431 -0.109 -0.018 | 0.237 -0.257 0.037 | -0.036 -0.456 0.169 | -0.030 0.000 0.054 | 0.015 -0.005 -0.024 |
| Po6 | -0.439 0.005 -0.119 | 0.272 0.111 -0.017 | 0.037 0.260 -0.226 | -0.006 0.022 0.018 | -0.001 0.001 0.002 |

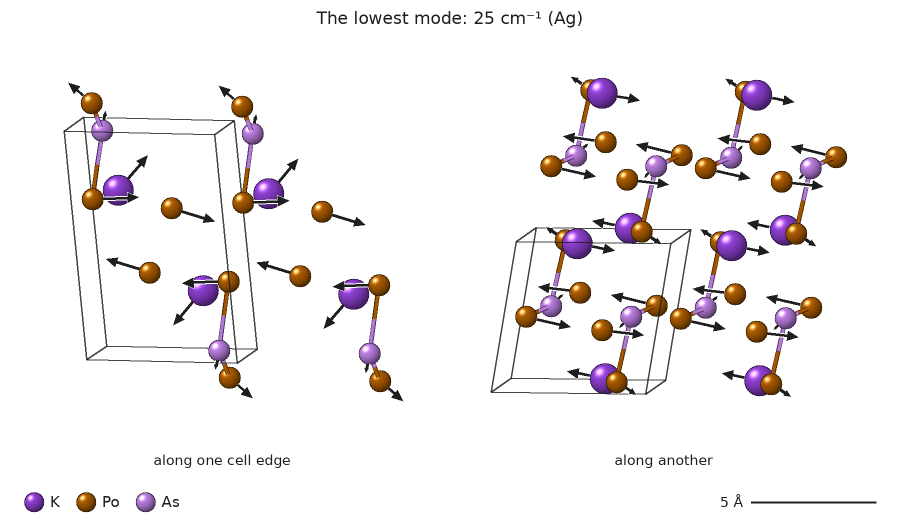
The lowest mode of polymorph S1 of KAsPo3, at 25 cm⁻¹ (Ag). Its kinetic energy and motion: Po 94%. The arrows give the atoms' displacements, much enlarged and seen along two edges of the cell. Those under 15% of the largest are left out.

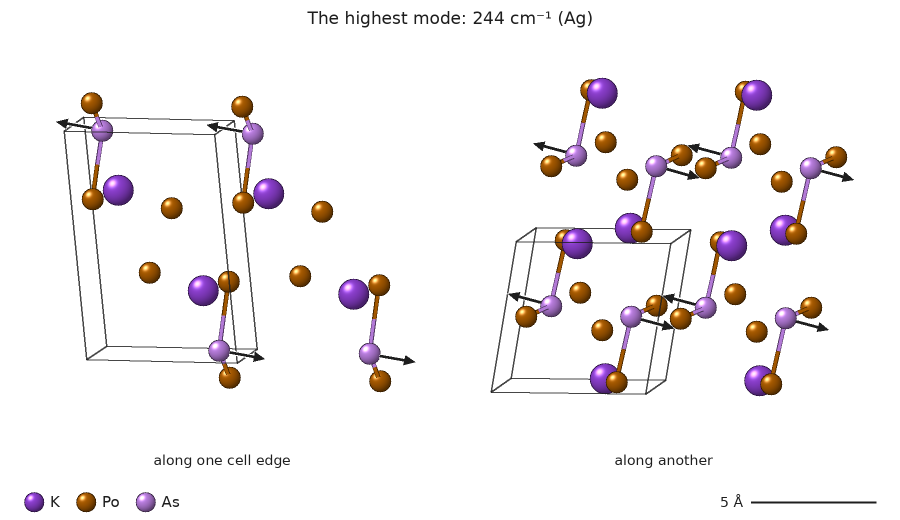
The highest mode of polymorph S1 of KAsPo3, at 244 cm⁻¹ (Ag). Its kinetic energy and motion: As 100%; stretches As–As. The arrows give the atoms' displacements, much enlarged and seen along two edges of the cell. Those under 15% of the largest are left out.

## Convergence and error bars

To test the settings, a mode was frozen in, by 0.03 Å for the atom that moves most, in both senses. The table has its normal coordinate Q in Å √amu, and the returned forces projected on it, in eV/(Å √amu). The frequency is 521.47 times the root of (F₋ − F₊)/2Q.

| Mode | k-mesh | Cutoff (eV) | Q | F₊ | F₋ | cm⁻¹ |
| --- | --- | --- | --- | --- | --- | --- |
| 25 cm⁻¹ (Ag) | 6×6×4 | 500 | 0.95317 | -0.002180 | 0.002215 | 25.04 |
| 25 cm⁻¹ (Ag) | 9×9×6 | 500 | 0.95317 | -0.002049 | 0.002109 | 24.36 |
| 25 cm⁻¹ (Ag) | 6×6×4 | 650 | 0.95317 | -0.002185 | 0.002205 | 25.02 |
| 244 cm⁻¹ (Ag) | 6×6×4 | 500 | 0.36786 | -0.089650 | 0.072539 | 244.84 |
| 244 cm⁻¹ (Ag) | 9×9×6 | 500 | 0.36786 | -0.091815 | 0.069780 | 244.39 |
| 244 cm⁻¹ (Ag) | 6×6×4 | 650 | 0.36786 | -0.089660 | 0.072548 | 244.85 |

So the mode at 25 cm⁻¹ (Ag) moves by 0.68 for the finer mesh, 0.01 for the higher cutoff, 0.01 for freezing the mode in place of single atoms and 0.02 for the noise in the force constants, which add in quadrature to ±0.7 cm⁻¹.

So the mode at 244 cm⁻¹ (Ag) moves by 0.45 for the finer mesh, 0.01 for the higher cutoff, 0.72 for freezing the mode in place of single atoms and 0.02 for the noise in the force constants, which add in quadrature to ±0.9 cm⁻¹.

The error bars are numerical, and rounded up. They leave out the functional's own error, which is usually the larger, and all effects of temperature.

## Against the learned potential

The search for structures calculated the same modes in its learned interatomic potential, PET-MAD (pet-mad-s v1.6.0), an open potential that learned r²SCAN, and returned the frequencies in the last column.

| Place | DFT (cm⁻¹) | Potential (cm⁻¹) |
| --- | --- | --- |
| 1 | 25 | 26 |
| 2 | 26 | 28 |
| 3 | 33 | 30 |
| 4 | 38 | 38 |
| 5 | 40 | 44 |
| 6 | 47 | 49 |
| 7 | 54 | 51 |
| 8 | 55 | 57 |
| 9 | 59 | 58 |
| 10 | 62 | 62 |
| 11 | 62 | 63 |
| 12 | 68 | 64 |
| 13 | 74 | 66 |
| 14 | 81 | 68 |
| 15 | 84 | 70 |
| 16 | 86 | 72 |
| 17 | 89 | 80 |
| 18 | 92 | 83 |
| 19 | 120 | 100 |
| 20 | 121 | 104 |
| 21 | 135 | 118 |
| 22 | 135 | 118 |
| 23 | 153 | 146 |
| 24 | 159 | 148 |
| 25 | 192 | 170 |
| 26 | 196 | 175 |
| 27 | 244 | 224 |

Paired in order of frequency, the learned potential's 27 optical modes differ from DFT's by 11 cm⁻¹ in root mean square, and by 21 at most. Above 100 cm⁻¹ the potential is 11.2% lower at the median. Its lowest is 26 cm⁻¹ and its highest 224. Each method is on its own relaxed cell.

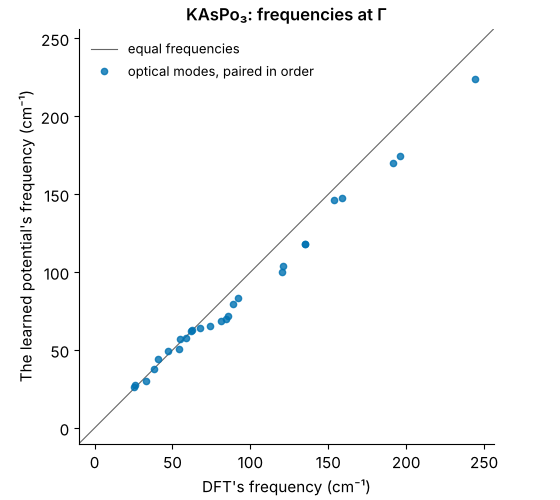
The optical frequencies at Γ of polymorph S1 of KAsPo3, in the learned potential against DFT, paired in order of frequency and not by symmetry. An imaginary frequency is drawn as negative.

```
Our DFT code, r²SCAN+rVV10, a relaxation of the cell and the atoms: 10 atoms (P-1 at rest), 6×6×4 k-points, 500 eV, 4.6 min on 16 CPU threads (Intel(R) Xeon(R) Processor @ 2.50GHz)
Our DFT code, r²SCAN+rVV10, the forces and stress at rest: 10 atoms (P-1 at rest), 6×6×4 k-points, 500 eV, 66 s on 16 CPU threads (Intel(R) Xeon(R) Processor @ 2.50GHz)
Our DFT code, r²SCAN+rVV10, the forces of a displaced cell: 10 atoms (P-1 at rest), 6×6×4 k-points, 500 eV, 123 s (median of 16 runs) on 16 CPU threads (Intel(R) Xeon(R) Processor @ 2.50GHz)
Our DFT code, r²SCAN+rVV10, the forces of a displaced cell: 10 atoms (P-1 at rest), 6×6×4 k-points, 500 eV, 105 s (median of 8 runs) on 16 CPU threads (Intel(R) Xeon(R) Processor @ 2.70GHz)
Our DFT code, r²SCAN+rVV10, the forces of a displaced cell: 10 atoms (P-1 at rest), 6×6×4 k-points, 500 eV, 64 s (median of 6 runs) on 16 CPU threads (Intel(R) Xeon(R) Processor)
Our DFT code, r²SCAN+rVV10, the forces of a frozen mode: 10 atoms (P-1 at rest), 6×6×4 k-points, 500 eV, 87 s on 16 CPU threads (Intel(R) Xeon(R) Processor @ 2.70GHz)
Our DFT code, r²SCAN+rVV10, the forces of a frozen mode: 10 atoms (P-1 at rest), 6×6×4 k-points, 500 eV, 28 s (median of 2 runs) on 16 CPU threads (Intel(R) Xeon(R) Processor)
Our DFT code, r²SCAN+rVV10, the forces of a frozen mode: 10 atoms (P-1 at rest), 9×9×6 k-points, 500 eV, 68 s (median of 2 runs) on 16 CPU threads (Intel(R) Xeon(R) Processor)
Our DFT code, r²SCAN+rVV10, the forces of a frozen mode: 10 atoms (P-1 at rest), 9×9×6 k-points, 500 eV, 140 s (median of 2 runs) on 16 CPU threads (Intel(R) Xeon(R) Processor @ 2.50GHz)
Our DFT code, r²SCAN+rVV10, the forces of a frozen mode: 10 atoms (P-1 at rest), 6×6×4 k-points, 650 eV, 88 s on 16 CPU threads (Intel(R) Xeon(R) Processor @ 2.50GHz)
Our DFT code, r²SCAN+rVV10, the forces of a frozen mode: 10 atoms (P-1 at rest), 6×6×4 k-points, 650 eV, 56 s (median of 2 runs) on 16 CPU threads (Intel(R) Xeon(R) Processor @ 2.70GHz)
Our DFT code, r²SCAN+rVV10, the forces of a frozen mode: 10 atoms (P-1 at rest), 6×6×4 k-points, 500 eV, 54 s on 16 CPU threads (Intel(R) Xeon(R) Processor @ 2.50GHz)
Our DFT code, r²SCAN+rVV10, the forces of a frozen mode: 10 atoms (P-1 at rest), 6×6×4 k-points, 650 eV, 38 s on 16 CPU threads (Intel(R) Xeon(R) Processor)
```

## Limits

Only Γ was calculated, so these modes say nothing of distortions that enlarge the cell. They are harmonic, at 0 K.
